# Raman spectra of a single crystal: ErAs3O9, polymorph S2

The nominal charges in ErAs3O9 are Er +3, As +5 and O -2.

The modes are from r²SCAN+rVV10, and the response to a field from r²SCAN, in our DFT code. The log of the vibrations tells of the 4f electrons.

A single crystal shows a mode's Raman tensor entry by entry. With the laser polarised along i and the analyser along j, a line's area goes as the square of the entry ij, summed over a degenerate mode's partners, times (ν₀ − ν)⁴ (n + 1)/ν, as in a powder. So turning the crystal sorts the lines by symmetry. The tensors are those calculated for the Raman spectrum, in the Cartesian axes of the relaxed cell, and are printed in its log.

The largest area is that of the mode at 761 cm⁻¹ (A1g) in the geometry yy, where the squared entry is 14.7996 Å⁴/amu. With that as 100, at 532 nm and 300 K, the areas are:

| cm⁻¹ | Symmetry | xx | yy | zz | yz | xz | xy |
| --- | --- | --- | --- | --- | --- | --- | --- |
| 79.9 | Eg | 0.0 | 0.0 | 0.0 | 1.4 | 1.4 | 0.0 |
| 137.7 | A1g | 0.3 | 0.3 | 0.0 | 0.0 | 0.0 | 0.0 |
| 151.8 | Eg | 0.0 | 0.0 | 0.0 | 0.1 | 0.1 | 0.0 |
| 241.0 | Eg | 0.3 | 0.3 | 0.0 | 0.5 | 0.5 | 0.3 |
| 282.7 | A1g | 0.0 | 0.0 | 1.1 | 0.0 | 0.0 | 0.0 |
| 292.6 | Eg | 4.1 | 4.1 | 0.0 | 8.6 | 8.6 | 4.1 |
| 325.9 | Eg | 0.2 | 0.2 | 0.0 | 0.2 | 0.2 | 0.2 |
| 342.0 | A1g | 12.3 | 12.3 | 0.7 | 0.0 | 0.0 | 0.0 |
| 374.5 | Eg | 0.0 | 0.0 | 0.0 | 0.1 | 0.1 | 0.0 |
| 407.1 | A1g | 0.6 | 0.6 | 6.1 | 0.0 | 0.0 | 0.0 |
| 413.1 | Eg | 1.8 | 1.8 | 0.0 | 3.1 | 3.1 | 1.8 |
| 453.2 | A1g | 0.4 | 0.4 | 0.6 | 0.0 | 0.0 | 0.0 |
| 514.0 | Eg | 0.7 | 0.7 | 0.0 | 10.2 | 10.2 | 0.7 |
| 584.7 | Eg | 0.7 | 0.7 | 0.0 | 0.4 | 0.4 | 0.7 |
| 624.1 | Eg | 2.3 | 2.3 | 0.0 | 3.7 | 3.7 | 2.3 |
| 687.6 | A1g | 31.2 | 31.2 | 11.2 | 0.0 | 0.0 | 0.0 |
| 725.6 | Eg | 2.0 | 2.0 | 0.0 | 0.0 | 0.0 | 2.0 |
| 736.3 | A1g | 32.9 | 32.9 | 15.7 | 0.0 | 0.0 | 0.0 |
| 751.6 | Eg | 0.4 | 0.4 | 0.0 | 3.6 | 3.6 | 0.4 |
| 759.1 | Eg | 0.5 | 0.5 | 0.0 | 6.0 | 6.0 | 0.5 |
| 760.5 | A1g | 100.0 | 100.0 | 54.8 | 0.0 | 0.0 | 0.0 |

The Raman tensors are static ones, which hold for a laser well below the crystal's electronic transitions. The laser's 2.33 eV is 1.82 eV below the smallest calculated gap. The 4f levels of Er are in the core, so the gaps and the tensors leave out their transitions. Any that lie near or below the laser's energy could add resonance, luminescence or electronic Raman lines to a measured spectrum.

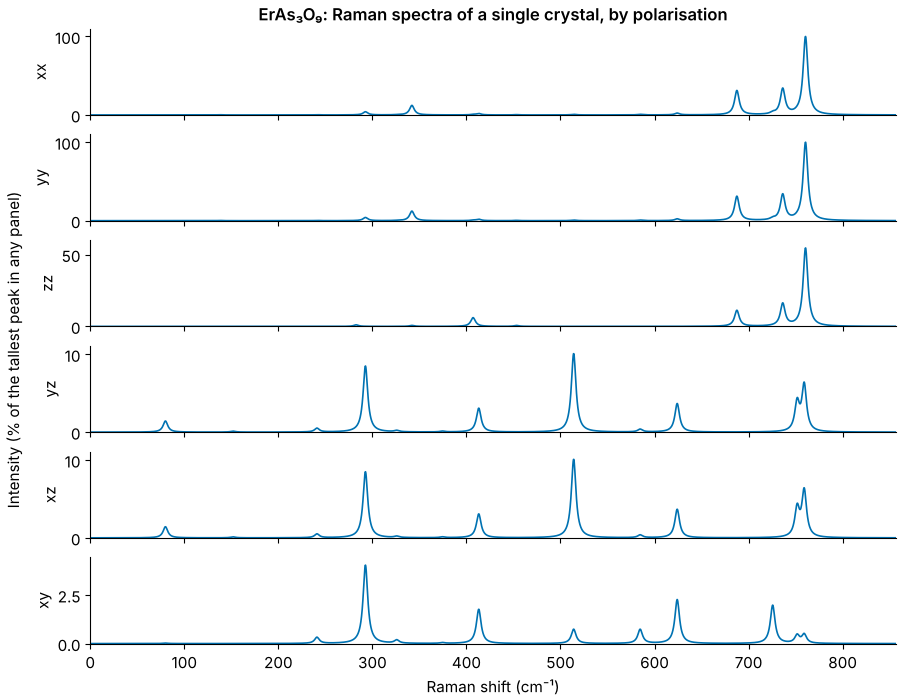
The Raman spectra of a single crystal of polymorph S2 of ErAs3O9 at 532 nm and 300 K, with resonance left out. Each panel's two letters are the Cartesian axes along which the incoming and the scattered light are polarised, and each has its own scale. Lines are drawn 6 cm⁻¹ wide.
